# Ion migration and ionic conductivity: K3CrB2O6, polymorph S2

The nominal charges in K3CrB2O6 are K +1, Cr +3, B +3 and O -2.

Barriers to a vacancy's hops by the climbing-image nudged elastic band, and its diffusion by molecular dynamics, in a learned interatomic potential that is given the cell's charge. It asks whether any ion moves easily enough to conduct. Only single vacancies are followed. Interstitials, the cost of making a vacancy, its trapping by dopants, grain boundaries and electronic conduction are left out, and the nuclei are classical. Runs with vacancies were made only for K, which needn't be the most mobile ion. One hop of K was checked in DFT.

## The cell

The hops below are between the numbered atoms of the cell as the potential relaxed it.

Relaxed again in the learned potential, the cell has 24 atoms, with a = 6.102, b = 6.729 and c = 9.121 Å, α = 98.1°, β = 70.5° and γ = 114.8°. Its volume is 13.349 Å³ per atom, 0.3% less than in r²SCAN+rVV10. This is the smallest cell with its shortest edges, and all directions below refer to it.

| Atom | Element | x | y | z |
| --- | --- | --- | --- | --- |
| 1 | B | 0.0540 | 0.0106 | 0.0319 |
| 2 | B | 0.0859 | 0.5106 | 0.9681 |
| 3 | B | 0.2262 | 0.5816 | 0.4891 |
| 4 | B | 0.7153 | 0.0816 | 0.5109 |
| 5 | O | 0.9602 | 0.4736 | 0.8577 |
| 6 | O | 0.5677 | 0.0040 | 0.6571 |
| 7 | O | 0.2248 | 0.5040 | 0.3429 |
| 8 | O | 0.8180 | 0.9736 | 0.1423 |
| 9 | O | 0.3571 | 0.5468 | 0.5742 |
| 10 | O | 0.3380 | 0.6570 | 0.9133 |
| 11 | O | 0.9313 | 0.0468 | 0.4258 |
| 12 | O | 0.2513 | 0.1570 | 0.0867 |
| 13 | O | 0.1076 | 0.7208 | 0.5666 |
| 14 | O | 0.0757 | 0.9219 | 0.8872 |
| 15 | O | 0.6742 | 0.2208 | 0.4334 |
| 16 | O | 0.9629 | 0.4219 | 0.1128 |
| 17 | K | 0.5805 | 0.5636 | 0.0719 |
| 18 | K | 0.1524 | 0.1281 | 0.6363 |
| 19 | K | 0.6392 | 0.4644 | 0.7149 |
| 20 | K | 0.6524 | 0.0636 | 0.9281 |
| 21 | K | 0.7887 | 0.6281 | 0.3637 |
| 22 | K | 0.3542 | 0.9644 | 0.2851 |
| 23 | Cr | 0.9885 | 0.2369 | 0.2574 |
| 24 | Cr | 0.2459 | 0.7369 | 0.7426 |

For Cr, 3 distinct hops of 5.42 to 6.10 Å were tried. No band converged in three tries of up to 400 steps, so there is no barrier to give.

With no vacancies put in, no diffusion of Cr through the framework was resolved in 40 ps at up to 1500 K.

## Hops of a K vacancy

Taking out one K ion leaves a cell of charge -1, by the nominal charges, and that was given to the potential. The box was 2×2×2 cells, with 192 sites and a width of 10.5 Å. All energies are differences at one charge. In Cc the cell's 6 K sites are of 3 kinds, with 31 distinct hops of up to 6.5 Å. The shortest, and any others needed to join the sites, were calculated, 6 in all. A longer hop, or a way through another element's sites, can be easier, so the barriers below are upper bounds in that respect.

For each hop both ends were relaxed, and a band of seven images between them was relaxed with its highest image climbing to the saddle, until no nudged force was over 0.03 eV/Å. Each band follows, with the moving ion's fractional coordinates. Energies are measured from the lowest point of all the bands, which is the vacancy's lowest form and can lie between two sites. A band can settle on a ridge or fail to converge, so those that failed, and those within 0.25 eV of the highest crossing, were tried twice more from other starts. The lowest is kept.

Hop 1 takes the ion from the site of atom 22 in cell [1 0 0] to that of atom 21. At the highest image its neighbours are O at 2.49, O at 2.64, O at 2.68, O at 2.71, B at 3.03, O at 3.07 Å. The tries that converged had saddles at 0.157, 0.156 and 0.155 eV.

| Path (Å) | x | y | z | Energy (eV) |
| --- | --- | --- | --- | --- |
| 0.00 | 1.225 | 0.844 | 0.269 | 0.105 |
| 0.29 | 1.193 | 0.827 | 0.271 | 0.108 |
| 0.59 | 1.156 | 0.808 | 0.275 | 0.122 |
| 0.90 | 1.112 | 0.787 | 0.282 | 0.140 |
| 1.22 | 1.062 | 0.762 | 0.293 | 0.155 |
| 1.54 | 1.009 | 0.735 | 0.309 | 0.147 |
| 1.88 | 0.953 | 0.706 | 0.327 | 0.097 |
| 2.22 | 0.897 | 0.678 | 0.345 | 0.027 |
| 2.58 | 0.856 | 0.658 | 0.358 | 0.002 |

Hop 2 takes the ion from the site of atom 19 in cell [0 0 −1] to that of atom 17. At the highest image its neighbours are O at 2.48, O at 2.51, O at 2.78, O at 2.81, B at 3.21, O at 3.28 Å. The tries that converged had saddles at 0.151, 0.153 and 0.147 eV.

| Path (Å) | x | y | z | Energy (eV) |
| --- | --- | --- | --- | --- |
| 0.00 | 0.633 | 0.498 | -0.216 | 0.053 |
| 0.46 | 0.637 | 0.516 | -0.182 | 0.068 |
| 0.91 | 0.632 | 0.528 | -0.139 | 0.119 |
| 1.35 | 0.624 | 0.539 | -0.093 | 0.147 |
| 1.74 | 0.617 | 0.550 | -0.052 | 0.113 |
| 2.13 | 0.609 | 0.557 | -0.018 | 0.055 |
| 2.49 | 0.601 | 0.560 | 0.006 | 0.017 |
| 2.83 | 0.594 | 0.560 | 0.021 | 0.000 |
| 3.17 | 0.590 | 0.560 | 0.030 | 0.004 |

Hop 3 takes the ion from the site of atom 20 in cell [−1 0 0] to that of atom 18. At the highest image its neighbours are O at 2.57, O at 2.65, O at 2.67, O at 2.75, O at 2.90, B at 2.98 Å. The tries that converged had saddles at 0.112, 0.111 and 0.113 eV.

| Path (Å) | x | y | z | Energy (eV) |
| --- | --- | --- | --- | --- |
| 0.00 | -0.275 | 0.058 | 0.880 | 0.105 |
| 0.30 | -0.251 | 0.053 | 0.864 | 0.106 |
| 0.61 | -0.222 | 0.049 | 0.842 | 0.111 |
| 0.89 | -0.193 | 0.046 | 0.819 | 0.110 |
| 1.17 | -0.162 | 0.047 | 0.794 | 0.103 |
| 1.44 | -0.129 | 0.054 | 0.769 | 0.088 |
| 1.70 | -0.094 | 0.066 | 0.748 | 0.069 |
| 1.96 | -0.062 | 0.078 | 0.730 | 0.053 |
| 2.22 | -0.036 | 0.087 | 0.718 | 0.053 |

Hop 4 takes the ion from the site of atom 22 in cell [0 −1 0] to that of atom 18. At the highest image its neighbours are O at 2.41, O at 2.45, O at 2.64, O at 2.88, O at 3.00, B at 3.16 Å. The tries that converged had saddles at 0.200, 0.198 and 0.202 eV.

| Path (Å) | x | y | z | Energy (eV) |
| --- | --- | --- | --- | --- |
| 0.00 | 0.342 | 0.022 | 0.335 | 0.105 |
| 0.43 | 0.332 | 0.056 | 0.359 | 0.124 |
| 0.87 | 0.314 | 0.087 | 0.394 | 0.167 |
| 1.31 | 0.289 | 0.106 | 0.437 | 0.198 |
| 1.68 | 0.267 | 0.111 | 0.475 | 0.181 |
| 2.05 | 0.246 | 0.112 | 0.512 | 0.123 |
| 2.41 | 0.226 | 0.112 | 0.544 | 0.057 |
| 2.76 | 0.210 | 0.113 | 0.571 | 0.011 |
| 3.11 | 0.199 | 0.115 | 0.588 | 0.002 |

Hop 5 takes the ion from the site of atom 22 in cell [0 0 0] to that of atom 17. At the highest image its neighbours are O at 2.43, O at 2.43, O at 2.48, O at 2.70, B at 2.92, K at 3.00 Å.

| Path (Å) | x | y | z | Energy (eV) |
| --- | --- | --- | --- | --- |
| 0.00 | 0.345 | 0.937 | 0.266 | 0.053 |
| 0.55 | 0.344 | 0.907 | 0.253 | 0.092 |
| 1.11 | 0.345 | 0.867 | 0.234 | 0.178 |
| 1.69 | 0.355 | 0.817 | 0.212 | 0.311 |
| 2.28 | 0.382 | 0.761 | 0.187 | 0.526 |
| 2.88 | 0.424 | 0.703 | 0.159 | 0.668 |
| 3.56 | 0.479 | 0.639 | 0.124 | 0.414 |
| 4.24 | 0.537 | 0.588 | 0.093 | 0.074 |
| 4.93 | 0.568 | 0.571 | 0.080 | 0.001 |

Hop 6 takes the ion from the site of atom 20 in cell [0 1 −1] to that of atom 17. At the highest image its neighbours are O at 2.35, O at 2.43, O at 2.56, O at 2.59, B at 2.81, K at 2.89 Å.

| Path (Å) | x | y | z | Energy (eV) |
| --- | --- | --- | --- | --- |
| 0.00 | 0.654 | 1.062 | -0.073 | 0.053 |
| 0.90 | 0.666 | 1.038 | -0.079 | 0.137 |
| 1.81 | 0.699 | 0.974 | -0.099 | 0.448 |
| 2.73 | 0.724 | 0.868 | -0.111 | 0.858 |
| 3.65 | 0.716 | 0.770 | -0.082 | 0.986 |
| 4.37 | 0.673 | 0.704 | -0.029 | 0.845 |
| 5.09 | 0.616 | 0.640 | 0.024 | 0.412 |
| 5.81 | 0.584 | 0.597 | 0.057 | 0.125 |
| 6.53 | 0.580 | 0.576 | 0.069 | 0.053 |

A hop's forward barrier is its saddle less its start, and its backward one the saddle less its end. The last column is the furthest that any other atom ends from where it began, which is large when the hop rearranges its surroundings.

| Hop | Length (Å) | Start (eV) | Saddle (eV) | End (eV) | Forward (eV) | Back (eV) | Steps | Others move (Å) |
| --- | --- | --- | --- | --- | --- | --- | --- | --- |
| 1 | 3.13 | 0.105 | 0.155 | 0.002 | 0.051 | 0.153 | 41 | 0.57 |
| 2 | 3.16 | 0.053 | 0.147 | 0.004 | 0.094 | 0.143 | 44 | 0.91 |
| 3 | 3.22 | 0.105 | 0.111 | 0.053 | 0.006 | 0.058 | 58 | 0.52 |
| 4 | 3.24 | 0.105 | 0.198 | 0.002 | 0.093 | 0.196 | 60 | 0.84 |
| 5 | 3.58 | 0.053 | 0.668 | 0.001 | 0.614 | 0.666 | 100 | 1.06 |
| 6 | 3.58 | 0.053 | 0.986 | 0.053 | 0.933 | 0.933 | 120 | 1.12 |

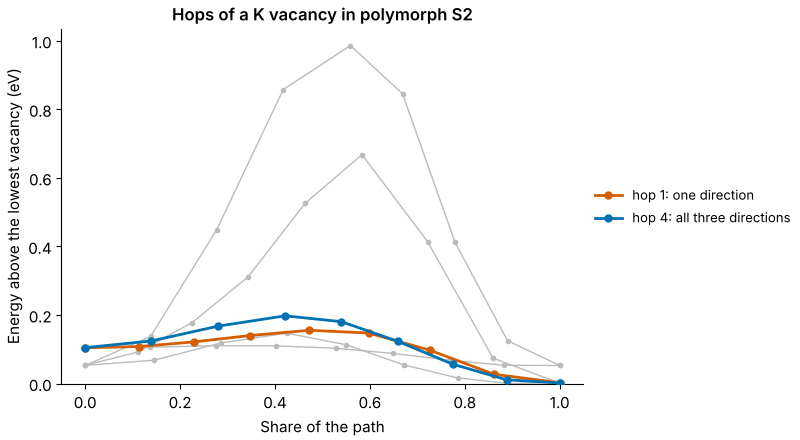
The energy along 6 hops of a K vacancy in polymorph S2, with a point for each image of the band. The coloured ones are those that first open a way across the crystal.

The ends also give a vacancy's energy on each kind of site. Where the lowest and highest differ, the vacancy can relax in more than one way.

| Atoms | Lowest end (eV) | Highest end (eV) |
| --- | --- | --- |
| 19 and 22 | 0.001 | 0.004 |
| 17 and 20 | 0.053 | 0.053 |
| 18 and 21 | 0.105 | 0.105 |

An easy hop may only rattle a vacancy between two sites. So the hops and their copies under the symmetry were added in order of their saddles, until they joined a site to its own image in another cell. That saddle, measured from the lowest vacancy, is the barrier to crossing the crystal.

| Crosses | Barrier (eV) | Set by hop |
| --- | --- | --- |
| along [2 1 0] | 0.155 | 1 |
| in all three directions | 0.198 | 4 |

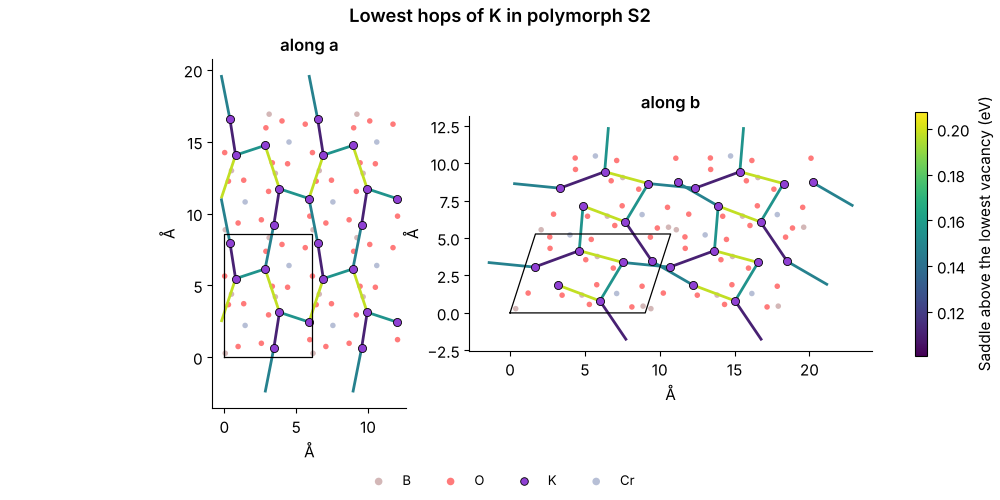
The K sites of polymorph S2 (outlined) and the hops between them whose saddles lie at most 0.20 eV above the lowest vacancy, drawn as straight lines and coloured by that height. They cross the crystal in all three directions. The black outline is the smallest cell (a, b, c = 6.10, 6.73, 9.12 Å; α, β, γ = 98°, 70°, 115°), whose axes needn't be the conventional cell's. Hops that overlap in projection may lie at different depths.

A vacancy's strain and charge reach its images, so the limiting hops were found again in 4×3×2 cells (576 sites, 17.2 Å wide). The largest of the changes in a hop's forward barrier, its backward barrier and its saddle's height above the band's lowest point is taken as the error, or 0.01 eV if it's less.

| Hop | The band's energies in the larger box (eV) | Forward and back there (eV) | In the first box (eV) |
| --- | --- | --- | --- |
| 1 | 0.000, 0.001, 0.011, 0.026, 0.040, 0.043, 0.002, -0.073, -0.099 | 0.043, 0.142 | 0.051, 0.153 |
| 4 | 0.000, 0.002, 0.022, 0.048, 0.060, 0.031, -0.029, -0.081, -0.092 | 0.060, 0.152 | 0.093, 0.196 |

A K vacancy crosses the crystal along [2 1 0] over 0.16 ± 0.01 eV and in all three directions over 0.20 ± 0.04 eV. The error is the change in the limiting hop's own barrier in a larger box,
  though a way in more directions may need an earlier row's hop too, and share its error. It leaves out any change in that hop's height above the lowest vacancy, and the potential's own error.

With no vacancies put in, the molecular dynamics of the perfect crystal resolved a D for K at 1500 K. At 1500 K it was 7.3 × 10⁻⁶ cm²/s, with 51 of 72 atoms beyond 2 Å and 12 beyond 6 Å. Of the other atoms 0% went beyond 2 Å.

## A check in DFT

Hop 1, which sets a crossing, was found again in 2×2×1 cells (95 atoms, 8.6 Å wide). VASP then gave the energies of its lower end and its saddle in r²SCAN+rVV10+U, at 600 eV on a 2×2×2 mesh, with the same charge and without relaxing again. It had collinear spins with a net moment of 24.0 μB in the small box and U = 2.2 eV on Cr (the U at which r²SCAN+U gives the shell the same moment as HSE06). The forces that DFT finds there show how far the geometries are from its own.

| Point | Energy (eV) | Gap (eV) | Largest force (eV/Å) | Root mean square (eV/Å) | On the ion (eV/Å) |
| --- | --- | --- | --- | --- | --- |
| Lower end | -927.8696 | 4.26 | 0.207 | 0.128 | 0.013 |
| Saddle | -927.7419 | 4.25 | 0.220 | 0.129 | 0.047 |

In the potential, that box's band has energies of 0.000, 0.000, 0.009, 0.020, 0.019, -0.008, -0.057, -0.106, -0.122 eV, so its barrier is 0.020 − (-0.122) = 0.142 eV. DFT's is -927.7419 − (-927.8696) = 0.128 eV.

For one limiting hop in a box of 95 atoms, r²SCAN+rVV10+U gives 0.13 eV at the potential's geometries, where the potential gives 0.14. This is the hop's own barrier, from its lower end, which in the first box was 0.15 eV.

## Hops of an O vacancy

Taking out one O ion leaves a cell of charge +2, by the nominal charges, and that was given to the potential. The box was 2×2×2 cells, with 192 sites and a width of 10.5 Å. All energies are differences at one charge. In Cc the cell's 12 O sites are of 6 kinds, with 127 distinct hops of up to 6.5 Å. The shortest, and any others needed to join the sites, were calculated, 17 in all. A longer hop, or a way through another element's sites, can be easier, so the barriers below are upper bounds in that respect.

For each hop both ends were relaxed, and a band of seven images between them was relaxed with its highest image climbing to the saddle, until no nudged force was over 0.03 eV/Å. Each band follows, with the moving ion's fractional coordinates. Energies are measured from the lowest point of all the bands, which is the vacancy's lowest form and can lie between two sites. A band can settle on a ridge or fail to converge, so those that failed, and those within 0.25 eV of the highest crossing, were tried twice more from other starts. The lowest is kept.

In hops 3 and 4 the ends merged: once they were relaxed, no atom differed by 0.5 Å between them. There is then no real hop, since the two sites share one split vacancy, and such a pair counts as joined.

Hop 1 takes the ion from the site of atom 13 in cell [0 0 0] to that of atom 9. At the highest image its neighbours are B at 1.25, Cr at 2.03, O at 2.49, O at 2.66, O at 2.79, K at 3.15 Å. The tries that converged had saddles at 0.743, 0.740 and 0.742 eV.

| Path (Å) | x | y | z | Energy (eV) |
| --- | --- | --- | --- | --- |
| 0.00 | 0.127 | 0.718 | 0.569 | 0.367 |
| 0.50 | 0.138 | 0.715 | 0.573 | 0.390 |
| 0.99 | 0.154 | 0.696 | 0.575 | 0.480 |
| 1.49 | 0.185 | 0.660 | 0.573 | 0.643 |
| 1.99 | 0.227 | 0.621 | 0.569 | 0.740 |
| 2.39 | 0.265 | 0.596 | 0.566 | 0.679 |
| 2.79 | 0.299 | 0.577 | 0.566 | 0.565 |
| 3.19 | 0.324 | 0.564 | 0.568 | 0.489 |
| 3.59 | 0.339 | 0.555 | 0.572 | 0.473 |

Hop 2 takes the ion from the site of atom 12 in cell [1 1 0] to that of atom 8. At the highest image its neighbours are B at 1.26, Cr at 2.11, O at 2.51, O at 2.64, O at 2.76, K at 2.84 Å. The tries that converged had saddles at 0.674, 0.674 and 0.674 eV.

| Path (Å) | x | y | z | Energy (eV) |
| --- | --- | --- | --- | --- |
| 0.00 | 1.252 | 1.147 | 0.092 | 0.241 |
| 0.41 | 1.226 | 1.119 | 0.103 | 0.277 |
| 0.82 | 1.181 | 1.077 | 0.117 | 0.403 |
| 1.24 | 1.125 | 1.033 | 0.132 | 0.557 |
| 1.66 | 1.061 | 0.993 | 0.145 | 0.651 |
| 2.09 | 0.995 | 0.965 | 0.154 | 0.674 |
| 2.44 | 0.946 | 0.954 | 0.156 | 0.670 |
| 2.79 | 0.903 | 0.949 | 0.155 | 0.659 |
| 3.14 | 0.867 | 0.949 | 0.152 | 0.657 |

Hop 5 takes the ion from the site of atom 11 in cell [0 0 0] to that of atom 6. At the highest image its neighbours are B at 1.25, O at 2.50, K at 2.57, K at 2.65, Cr at 2.67, K at 3.01 Å. The tries that converged had saddles at 1.120, 1.119 and 1.118 eV.

| Path (Å) | x | y | z | Energy (eV) |
| --- | --- | --- | --- | --- |
| 0.00 | 0.911 | 0.059 | 0.428 | 0.471 |
| 0.70 | 0.939 | 0.065 | 0.425 | 0.620 |
| 1.40 | 0.954 | 0.063 | 0.422 | 0.855 |
| 2.10 | 0.941 | 0.054 | 0.435 | 0.994 |
| 2.81 | 0.892 | 0.021 | 0.477 | 1.118 |
| 3.43 | 0.825 | -0.007 | 0.530 | 0.974 |
| 4.04 | 0.748 | -0.020 | 0.581 | 0.699 |
| 4.65 | 0.667 | -0.032 | 0.622 | 0.451 |
| 5.27 | 0.615 | -0.016 | 0.650 | 0.366 |

Hop 6 takes the ion from the site of atom 16 in cell [−1 0 1] to that of atom 10. At the highest image its neighbours are B at 1.25, O at 2.50, K at 2.62, K at 2.79, Cr at 2.82, K at 2.97 Å. The tries that converged had saddles at 0.998, 0.998 and 0.999 eV.

| Path (Å) | x | y | z | Energy (eV) |
| --- | --- | --- | --- | --- |
| 0.00 | 0.032 | 0.495 | 1.124 | 0.657 |
| 0.63 | 0.099 | 0.526 | 1.109 | 0.702 |
| 1.25 | 0.174 | 0.578 | 1.075 | 0.877 |
| 1.87 | 0.253 | 0.618 | 1.029 | 0.979 |
| 2.48 | 0.318 | 0.632 | 0.973 | 0.998 |
| 3.20 | 0.356 | 0.661 | 0.927 | 0.948 |
| 3.90 | 0.366 | 0.671 | 0.907 | 0.763 |
| 4.59 | 0.358 | 0.664 | 0.902 | 0.455 |
| 5.28 | 0.345 | 0.649 | 0.906 | 0.240 |

Hop 7 takes the ion from the site of atom 16 in cell [0 1 0] to that of atom 8. At the highest image its neighbours are B at 1.44, Cr at 1.96, O at 2.30, B at 2.39, O at 2.43, K at 2.55 Å. The tries that converged had saddles at 1.185 and 1.182 eV.

| Path (Å) | x | y | z | Energy (eV) |
| --- | --- | --- | --- | --- |
| 0.00 | 0.952 | 1.376 | 0.103 | 0.239 |
| 0.85 | 0.953 | 1.355 | 0.098 | 0.262 |
| 1.73 | 0.996 | 1.290 | 0.060 | 0.214 |
| 2.61 | 0.980 | 1.258 | 0.050 | 0.127 |
| 3.49 | 0.896 | 1.165 | 0.087 | 1.182 |
| 4.46 | 0.833 | 1.046 | 0.126 | 1.003 |
| 5.43 | 0.822 | 1.005 | 0.138 | 0.922 |
| 6.40 | 0.821 | 0.985 | 0.141 | 0.580 |
| 7.37 | 0.819 | 0.978 | 0.139 | 0.240 |

Hop 8 takes the ion from the site of atom 11 in cell [0 1 0] to that of atom 8. At the highest image its neighbours are Cr at 1.75, B at 2.47, K at 2.56, B at 2.59, O at 2.60, O at 2.66 Å. The tries that converged had saddles at 1.801, 1.804 and 1.793 eV.

| Path (Å) | x | y | z | Energy (eV) |
| --- | --- | --- | --- | --- |
| 0.00 | 0.924 | 1.039 | 0.411 | 0.239 |
| 0.46 | 0.907 | 1.020 | 0.391 | 0.275 |
| 0.94 | 0.864 | 0.993 | 0.366 | 0.441 |
| 1.42 | 0.817 | 0.975 | 0.342 | 0.632 |
| 1.88 | 0.816 | 0.966 | 0.305 | 1.474 |
| 2.33 | 0.834 | 0.959 | 0.268 | 1.793 |
| 2.92 | 0.864 | 0.956 | 0.220 | 1.376 |
| 3.50 | 0.859 | 0.962 | 0.177 | 0.424 |
| 4.06 | 0.836 | 0.970 | 0.158 | 0.367 |

Hop 9 takes the ion from the site of atom 11 in cell [−1 0 0] to that of atom 7. At the highest image its neighbours are B at 1.42, Cr at 1.93, O at 2.38, O at 2.40, K at 2.64, K at 2.67 Å. The tries that converged had saddles at 1.086, 1.086 and 1.087 eV.

| Path (Å) | x | y | z | Energy (eV) |
| --- | --- | --- | --- | --- |
| 0.00 | -0.039 | 0.080 | 0.424 | 0.471 |
| 1.05 | 0.026 | 0.187 | 0.448 | 0.133 |
| 2.10 | 0.036 | 0.208 | 0.453 | 0.000 |
| 3.16 | 0.148 | 0.244 | 0.408 | 0.605 |
| 4.19 | 0.197 | 0.298 | 0.387 | 1.086 |
| 4.69 | 0.210 | 0.331 | 0.377 | 0.918 |
| 5.18 | 0.220 | 0.370 | 0.369 | 0.578 |
| 5.69 | 0.228 | 0.417 | 0.359 | 0.392 |
| 6.19 | 0.234 | 0.455 | 0.350 | 0.367 |

Hop 10 takes the ion from the site of atom 14 in cell [0 −1 0] to that of atom 6. At the highest image its neighbours are B at 1.41, Cr at 1.98, O at 2.40, O at 2.41, K at 2.58, K at 2.65 Å.

| Path (Å) | x | y | z | Energy (eV) |
| --- | --- | --- | --- | --- |
| 0.00 | 0.052 | -0.089 | 0.891 | 0.471 |
| 0.80 | 0.093 | -0.064 | 0.883 | 0.651 |
| 1.61 | 0.129 | -0.048 | 0.876 | 0.899 |
| 2.42 | 0.186 | -0.022 | 0.863 | 1.062 |
| 3.22 | 0.267 | 0.016 | 0.841 | 1.431 |
| 4.02 | 0.334 | 0.046 | 0.822 | 1.911 |
| 5.30 | 0.389 | 0.064 | 0.795 | 1.525 |
| 6.57 | 0.488 | 0.046 | 0.697 | 0.966 |
| 7.84 | 0.542 | 0.011 | 0.666 | 0.240 |

Hop 11 takes the ion from the site of atom 14 in cell [0 0 0] to that of atom 10. At the highest image its neighbours are B at 1.38, Cr at 1.92, O at 2.41, O at 2.43, B at 2.68, O at 2.70 Å. The tries that converged had saddles at 0.656, 0.657 and 0.656 eV.

| Path (Å) | x | y | z | Energy (eV) |
| --- | --- | --- | --- | --- |
| 0.00 | 0.100 | 0.875 | 0.911 | 0.656 |
| 1.00 | 0.111 | 0.807 | 0.952 | 0.163 |
| 2.00 | 0.147 | 0.799 | 0.960 | 0.041 |
| 3.03 | 0.193 | 0.807 | 0.966 | 0.153 |
| 4.04 | 0.244 | 0.797 | 0.969 | 0.537 |
| 5.05 | 0.257 | 0.783 | 0.976 | 0.084 |
| 6.05 | 0.267 | 0.779 | 0.965 | 0.055 |
| 7.06 | 0.322 | 0.700 | 0.930 | 0.271 |
| 8.08 | 0.329 | 0.676 | 0.921 | 0.241 |

Hop 12 takes the ion from the site of atom 13 in cell [0 −1 0] to that of atom 6. At the highest image its neighbours are B at 1.41, Cr at 1.97, O at 2.29, O at 2.43, K at 2.72, K at 2.73 Å. The tries that converged had saddles at 1.112, 1.112 and 1.112 eV.

| Path (Å) | x | y | z | Energy (eV) |
| --- | --- | --- | --- | --- |
| 0.00 | 0.107 | -0.277 | 0.567 | 0.471 |
| 0.94 | 0.090 | -0.285 | 0.572 | 0.721 |
| 1.88 | 0.092 | -0.283 | 0.575 | 0.950 |
| 2.82 | 0.111 | -0.269 | 0.573 | 1.112 |
| 4.68 | 0.145 | -0.250 | 0.565 | 0.411 |
| 6.56 | 0.295 | -0.164 | 0.527 | 0.007 |
| 8.45 | 0.315 | -0.163 | 0.530 | 0.712 |
| 10.30 | 0.407 | -0.087 | 0.572 | 0.898 |
| 12.13 | 0.531 | 0.002 | 0.655 | 0.472 |

Hop 13 takes the ion from the site of atom 15 in cell [0 1 0] to that of atom 8. At the highest image its neighbours are Cr at 1.72, K at 2.45, B at 2.51, O at 2.56, O at 2.70, B at 3.10 Å.

| Path (Å) | x | y | z | Energy (eV) |
| --- | --- | --- | --- | --- |
| 0.00 | 0.688 | 1.235 | 0.429 | 0.242 |
| 0.59 | 0.672 | 1.205 | 0.412 | 0.297 |
| 1.17 | 0.655 | 1.152 | 0.386 | 0.523 |
| 1.75 | 0.655 | 1.087 | 0.357 | 0.928 |
| 2.33 | 0.677 | 1.040 | 0.314 | 1.914 |
| 2.90 | 0.696 | 1.030 | 0.265 | 2.440 |
| 3.62 | 0.749 | 0.996 | 0.210 | 2.342 |
| 4.33 | 0.809 | 0.986 | 0.166 | 1.122 |
| 5.03 | 0.819 | 0.982 | 0.143 | 0.473 |

Hop 14 takes the ion from the site of atom 14 in cell [0 0 0] to that of atom 13. At the highest image its neighbours are Cr at 1.71, K at 2.45, K at 2.52, O at 2.68, O at 2.91, B at 3.04 Å.

| Path (Å) | x | y | z | Energy (eV) |
| --- | --- | --- | --- | --- |
| 0.00 | 0.079 | 0.922 | 0.890 | 0.473 |
| 0.72 | 0.050 | 0.901 | 0.874 | 0.673 |
| 1.43 | 0.017 | 0.864 | 0.822 | 2.704 |
| 2.14 | 0.002 | 0.822 | 0.762 | 3.155 |
| 2.85 | 0.026 | 0.787 | 0.696 | 3.288 |
| 3.69 | 0.069 | 0.746 | 0.631 | 2.702 |
| 4.53 | 0.102 | 0.722 | 0.581 | 0.898 |
| 5.37 | 0.101 | 0.719 | 0.574 | 0.521 |
| 6.21 | 0.101 | 0.714 | 0.568 | 0.238 |

Hop 15 takes the ion from the site of atom 10 in cell [0 0 0] to that of atom 9. At the highest image its neighbours are Cr at 1.70, K at 2.41, O at 2.68, K at 2.75, O at 2.75, B at 2.91 Å.

| Path (Å) | x | y | z | Energy (eV) |
| --- | --- | --- | --- | --- |
| 0.00 | 0.338 | 0.673 | 0.926 | 0.367 |
| 0.79 | 0.358 | 0.657 | 0.894 | 0.488 |
| 1.58 | 0.375 | 0.626 | 0.848 | 0.916 |
| 2.36 | 0.427 | 0.626 | 0.778 | 2.379 |
| 3.15 | 0.444 | 0.607 | 0.696 | 2.586 |
| 3.76 | 0.405 | 0.579 | 0.655 | 2.549 |
| 4.38 | 0.380 | 0.570 | 0.617 | 1.909 |
| 5.02 | 0.373 | 0.564 | 0.583 | 0.720 |
| 5.66 | 0.377 | 0.565 | 0.565 | 0.656 |

Hop 16 takes the ion from the site of atom 12 in cell [0 0 0] to that of atom 7. At the highest image its neighbours are Cr at 1.72, K at 2.44, K at 2.57, O at 2.66, O at 2.96, B at 3.10 Å.

| Path (Å) | x | y | z | Energy (eV) |
| --- | --- | --- | --- | --- |
| 0.00 | 0.247 | 0.165 | 0.084 | 0.471 |
| 0.81 | 0.254 | 0.175 | 0.102 | 0.595 |
| 1.63 | 0.256 | 0.178 | 0.115 | 0.958 |
| 2.45 | 0.283 | 0.222 | 0.161 | 2.944 |
| 3.26 | 0.310 | 0.284 | 0.217 | 3.351 |
| 4.02 | 0.307 | 0.357 | 0.279 | 3.150 |
| 4.79 | 0.282 | 0.418 | 0.327 | 1.471 |
| 5.55 | 0.251 | 0.467 | 0.337 | 0.802 |
| 6.32 | 0.216 | 0.511 | 0.339 | 0.656 |

A hop's forward barrier is its saddle less its start, and its backward one the saddle less its end. The last column is the furthest that any other atom ends from where it began, which is large when the hop rearranges its surroundings.

| Hop | Length (Å) | Start (eV) | Saddle (eV) | End (eV) | Forward (eV) | Back (eV) | Steps | Others move (Å) |
| --- | --- | --- | --- | --- | --- | --- | --- | --- |
| 1 | 2.30 | 0.367 | 0.740 | 0.473 | 0.374 | 0.267 | 176 | 0.71 |
| 2 | 2.30 | 0.241 | 0.674 | 0.657 | 0.433 | 0.017 | 124 | 0.72 |
| 3 | 2.41 | 0.240 | ends merged | 0.239 |  |  |  | 0.07 |
| 4 | 2.42 | 0.471 | ends merged | 0.472 |  |  |  | 0.04 |
| 5 | 2.44 | 0.471 | 1.118 | 0.366 | 0.647 | 0.751 | 153 | 2.30 |
| 6 | 2.46 | 0.657 | 0.998 | 0.240 | 0.340 | 0.757 | 198 | 2.23 |
| 7 | 2.79 | 0.239 | 1.182 | 0.240 | 0.943 | 0.942 | 286 | 2.27 |
| 8 | 2.82 | 0.239 | 1.793 | 0.367 | 1.554 | 1.426 | 129 | 0.53 |
| 9 | 2.89 | 0.471 | 1.086 | 0.367 | 0.615 | 0.719 | 190 | 2.14 |
| 10 | 2.91 | 0.471 | 1.911 | 0.240 | 1.440 | 1.671 | 219 | 2.30 |
| 11 | 2.93 | 0.656 | 0.656 | 0.241 | 0.000 | 0.415 | 243 | 2.22 |
| 12 | 2.97 | 0.471 | 1.112 | 0.472 | 0.641 | 0.640 | 241 | 2.33 |
| 13 | 3.00 | 0.242 | 2.440 | 0.473 | 2.198 | 1.968 | 156 | 0.57 |
| 14 | 3.02 | 0.473 | 3.288 | 0.238 | 2.815 | 3.049 | 150 | 2.27 |
| 15 | 3.05 | 0.367 | 2.586 | 0.656 | 2.219 | 1.930 | 165 | 0.60 |
| 16 | 3.08 | 0.471 | 3.351 | 0.656 | 2.879 | 2.695 | 166 | 2.31 |
| 17 | 3.36 | did not converge |  |  |  |  |  |  |

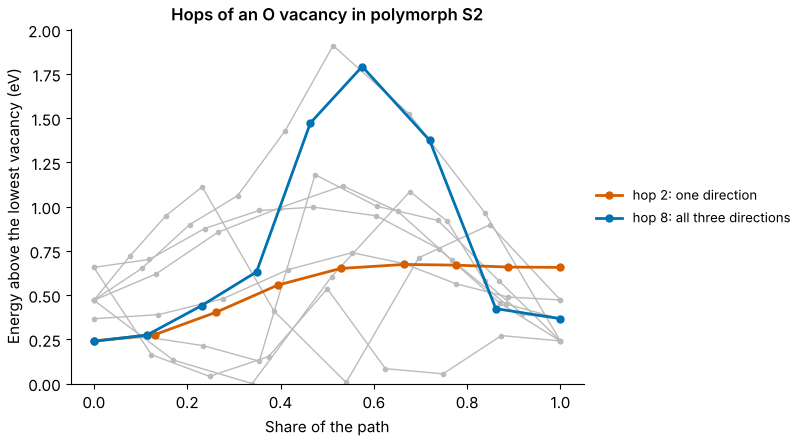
The energy along the ten lowest hops of an O vacancy in polymorph S2, with a point for each image of the band. Those whose ends merged are left out. The coloured ones are those that first open a way across the crystal.

The ends also give a vacancy's energy on each kind of site. Where the lowest and highest differ, the vacancy can relax in more than one way.

| Atoms | Lowest end (eV) | Highest end (eV) |
| --- | --- | --- |
| 14 and 16 | 0.238 | 0.241 |
| 5 and 8 | 0.239 | 0.242 |
| 9 and 11 | 0.366 | 0.367 |
| 6 and 7 | 0.471 | 0.471 |
| 13 and 15 | 0.472 | 0.473 |
| 10 and 12 | 0.656 | 0.657 |

An easy hop may only rattle a vacancy between two sites. So the hops and their copies under the symmetry were added in order of their saddles, until they joined a site to its own image in another cell. That saddle, measured from the lowest vacancy, is the barrier to crossing the crystal.

| Crosses | Barrier (eV) | Set by hop |
| --- | --- | --- |
| along [0 1 0] | 0.674 | 2 |
| in all three directions | 1.793 | 8 |

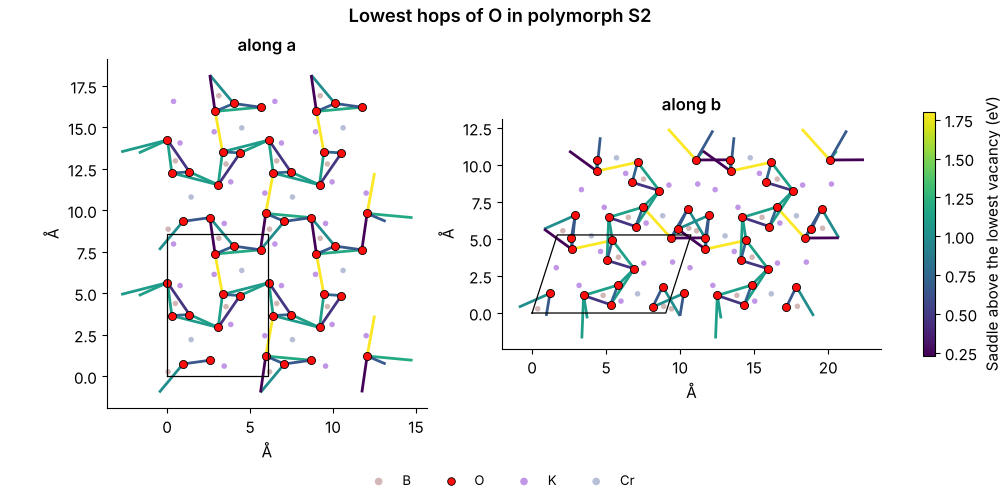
The O sites of polymorph S2 (outlined) and the hops between them whose saddles lie at most 1.79 eV above the lowest vacancy, drawn as straight lines and coloured by that height. They cross the crystal in all three directions. The black outline is the smallest cell (a, b, c = 6.10, 6.73, 9.12 Å; α, β, γ = 98°, 70°, 115°), whose axes needn't be the conventional cell's. Hops that overlap in projection may lie at different depths. Some lines join two sites that share one split vacancy.

A vacancy's strain and charge reach its images, so the limiting hops were found again in 4×3×2 cells (576 sites, 17.2 Å wide). The largest of the changes in a hop's forward barrier, its backward barrier and its saddle's height above the band's lowest point is taken as the error, or 0.01 eV if it's less.

| Hop | The band's energies in the larger box (eV) | Forward and back there (eV) | In the first box (eV) |
| --- | --- | --- | --- |
| 2 | 0.000, 0.055, 0.243, 0.474, 0.565, 0.522, 0.445, 0.372, 0.343 | 0.565, 0.222 | 0.433, 0.017 |
| 8 | 0.000, 0.047, 0.334, 0.327, 1.077, 1.544, 0.930, 0.175, 0.099 | 1.544, 1.445 | 1.554, 1.426 |

An O vacancy crosses the crystal along [0 1 0] over 0.67 ± 0.21 eV and in all three directions over 1.79 ± 0.02 eV. The error is the change in the limiting hop's own barrier in a larger box,
  though a way in more directions may need an earlier row's hop too, and share its error. It leaves out any change in that hop's height above the lowest vacancy, and the potential's own error. Of the 17 bands, 1 did not converge and is left out, so an easier way may exist.

With no vacancies put in, no diffusion of O through the framework was resolved in 40 ps at up to 1500 K.

## Hops of a B vacancy

Taking out one B ion leaves a cell of charge -3, by the nominal charges, and that was given to the potential. The box was 2×2×2 cells, with 192 sites and a width of 10.5 Å. All energies are differences at one charge. In Cc the cell's 4 B sites are of 2 kinds, with 14 distinct hops of up to 6.5 Å. The shortest, and any others needed to join the sites, were calculated, 4 in all. A longer hop, or a way through another element's sites, can be easier, so the barriers below are upper bounds in that respect.

For each hop both ends were relaxed, and a band of seven images between them was relaxed with its highest image climbing to the saddle, until no nudged force was over 0.03 eV/Å. Each band follows, with the moving ion's fractional coordinates. Energies are measured from the lowest point of all the bands, which is the vacancy's lowest form and can lie between two sites. A band can settle on a ridge or fail to converge, so those that failed, and those within 0.25 eV of the highest crossing, were tried twice more from other starts. The lowest is kept.

Hop 2 takes the ion from the site of atom 4 in cell [−1 0 0] to that of atom 3. At the highest image its neighbours are O at 1.39, O at 1.39, O at 1.43, Cr at 1.95, O at 2.61, K at 2.84 Å. The tries that converged had saddles at 3.562 and 3.566 eV.

| Path (Å) | x | y | z | Energy (eV) |
| --- | --- | --- | --- | --- |
| 0.00 | -0.288 | 0.074 | 0.506 | 0.000 |
| 0.99 | -0.297 | 0.070 | 0.498 | 0.119 |
| 1.97 | -0.249 | 0.113 | 0.478 | 1.727 |
| 2.96 | -0.133 | 0.212 | 0.431 | 3.562 |
| 4.27 | -0.038 | 0.284 | 0.412 | 3.287 |
| 5.57 | 0.046 | 0.349 | 0.400 | 2.928 |
| 6.86 | 0.047 | 0.485 | 0.436 | 1.930 |
| 8.15 | 0.185 | 0.557 | 0.475 | 0.949 |
| 9.42 | 0.229 | 0.597 | 0.485 | 0.000 |

Hop 4 takes the ion from the site of atom 3 in cell [0 0 1] to that of atom 2. At the highest image its neighbours are O at 1.34, O at 1.35, Cr at 2.25, K at 2.68, K at 2.78, K at 2.92 Å. The tries that converged had saddles at 5.006 and 5.002 eV.

| Path (Å) | x | y | z | Energy (eV) |
| --- | --- | --- | --- | --- |
| 0.00 | 0.222 | 0.583 | 1.492 | 0.068 |
| 1.92 | 0.253 | 0.562 | 1.496 | 0.461 |
| 3.86 | 0.163 | 0.557 | 1.374 | 1.667 |
| 5.79 | 0.188 | 0.551 | 1.256 | 5.002 |
| 7.61 | 0.122 | 0.553 | 1.168 | 4.580 |
| 9.43 | 0.141 | 0.525 | 1.076 | 0.923 |
| 11.27 | 0.138 | 0.526 | 1.084 | 0.944 |
| 13.11 | 0.063 | 0.490 | 0.970 | 0.178 |
| 14.97 | 0.076 | 0.498 | 0.958 | 0.000 |

A hop's forward barrier is its saddle less its start, and its backward one the saddle less its end. The last column is the furthest that any other atom ends from where it began, which is large when the hop rearranges its surroundings.

| Hop | Length (Å) | Start (eV) | Saddle (eV) | End (eV) | Forward (eV) | Back (eV) | Steps | Others move (Å) |
| --- | --- | --- | --- | --- | --- | --- | --- | --- |
| 1 | 3.41 | did not converge |  |  |  |  |  |  |
| 2 | 3.47 | 0.000 | 3.562 | 0.000 | 3.562 | 3.562 | 394 | 0.91 |
| 3 | 4.22 | did not converge |  |  |  |  |  |  |
| 4 | 5.03 | 0.068 | 5.002 | 0.000 | 4.934 | 5.002 | 311 | 0.82 |

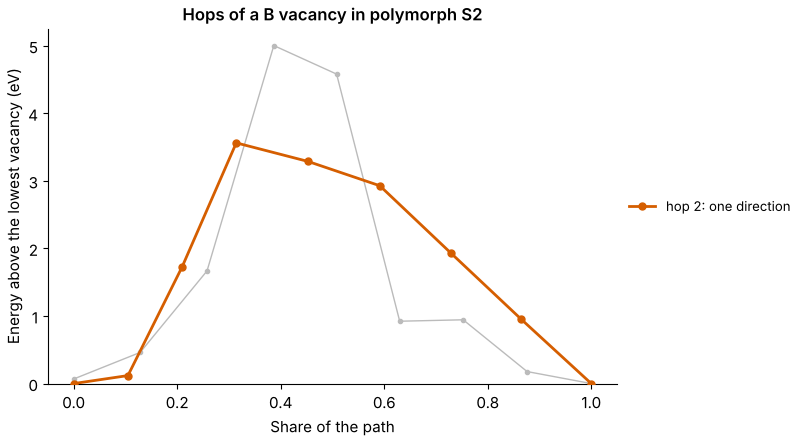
The energy along 2 hops of a B vacancy in polymorph S2, with a point for each image of the band. The coloured ones are those that first open a way across the crystal.

The ends also give a vacancy's energy on each kind of site. Where the lowest and highest differ, the vacancy can relax in more than one way.

| Atoms | Lowest end (eV) | Highest end (eV) |
| --- | --- | --- |
| 3 and 4 | 0.000 | 0.000 |
| 1 and 2 | 0.068 | 0.068 |

An easy hop may only rattle a vacancy between two sites. So the hops and their copies under the symmetry were added in order of their saddles, until they joined a site to its own image in another cell. That saddle, measured from the lowest vacancy, is the barrier to crossing the crystal.

| Crosses | Barrier (eV) | Set by hop |
| --- | --- | --- |
| along [1 1 0] | 3.562 | 2 |

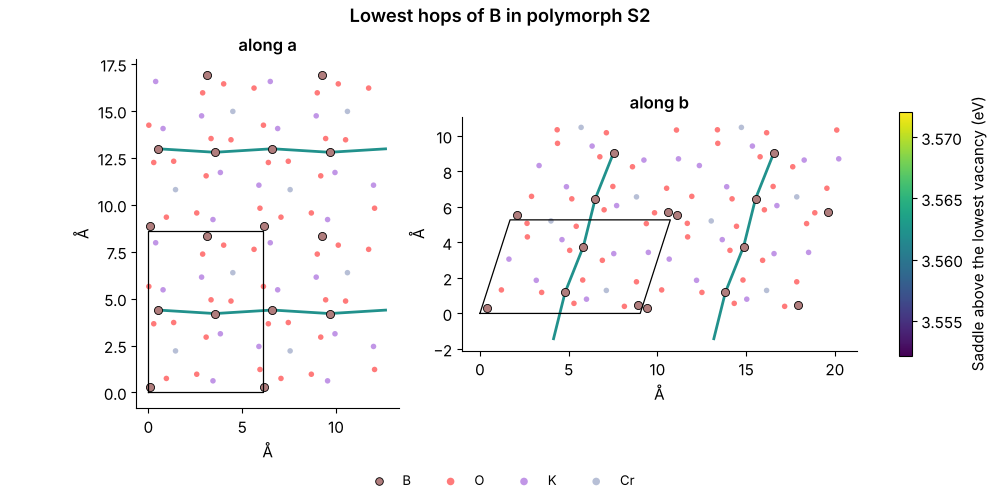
The B sites of polymorph S2 (outlined) and the hops between them whose saddles lie at most 3.56 eV above the lowest vacancy, drawn as straight lines and coloured by that height. They cross the crystal along [1 1 0]. The black outline is the smallest cell (a, b, c = 6.10, 6.73, 9.12 Å; α, β, γ = 98°, 70°, 115°), whose axes needn't be the conventional cell's. Hops that overlap in projection may lie at different depths.

A B vacancy crosses the crystal along [1 1 0] over 3.56 eV. The barrier in another direction isn't known, as the bands that would join the sites that way did not converge. Of the 4 bands, 2 did not converge and are left out, so an easier way may exist.

With no vacancies put in, no diffusion of B through the framework was resolved in 40 ps at up to 1500 K.

## Diffusion of K with vacancies

A perfect crystal this small has no vacancies, so 1 of its 72 K ions was taken out, at random, and the cell was given a charge of -1. That stands for a doped sample whose dopants don't trap the vacancies. Each run had the lattice of the perfect crystal at its temperature, settled for 10 ps and was followed for 120 ps. D is a sixth of the slope of the mean squared displacement, between a tenth and four tenths of the run, with an error from resampling the ions. A hop is a move of over 1.8 Å in 2 ps. A run counts if under a tenth of the other atoms ended over 2 Å from where they began, and either D is over three times its error with ten ions beyond 2 Å, or over twice its error with five beyond 6 Å.

| Time (ps) | 300 K (Å²) | 600 K (Å²) | 900 K (Å²) | 1200 K (Å²) | 1500 K (Å²) |
| --- | --- | --- | --- | --- | --- |
| 0.1 | 0.105 | 0.211 | 0.320 | 0.447 | 0.571 |
| 0.2 | 0.133 | 0.272 | 0.434 | 0.653 | 0.915 |
| 0.3 | 0.131 | 0.277 | 0.461 | 0.721 | 1.068 |
| 0.6 | 0.105 | 0.236 | 0.404 | 0.696 | 1.261 |
| 1.1 | 0.108 | 0.254 | 0.446 | 0.773 | 1.545 |
| 2.0 | 0.112 | 0.274 | 0.485 | 0.895 | 2.012 |
| 3.6 | 0.114 | 0.302 | 0.555 | 1.104 | 2.834 |
| 6.6 | 0.123 | 0.335 | 0.651 | 1.477 | 4.350 |
| 12.0 | 0.133 | 0.415 | 0.788 | 2.174 | 6.939 |
| 18.0 | 0.152 | 0.535 | 0.939 | 3.043 | 9.604 |
| 24.0 | 0.174 | 0.675 | 1.043 | 3.875 | 11.994 |
| 30.0 | 0.184 | 0.797 | 1.114 | 4.576 | 14.683 |
| 36.0 | 0.206 | 0.973 | 1.339 | 5.152 | 17.489 |
| 42.0 | 0.232 | 1.108 | 1.552 | 5.903 | 19.215 |
| 48.0 | 0.243 | 1.146 | 1.604 | 6.371 | 21.462 |

The Nernst–Einstein conductivity is σ = n q² D / kT, which takes the ions to move independently. The second conductivity uses the displacement of all the ions together over 5 ps, which includes their correlations but is noisier, and counts hops that are later undone. Where under two ions went beyond 6 Å, the motion may be only local, and both are upper limits.

| T (K) | Hops | Ions beyond 2 Å | Beyond 6 Å | Other atoms moved (%) | D (cm²/s) | Principal values of D (cm²/s) | σ, independent (S/cm) | σ, together (S/cm) |
| --- | --- | --- | --- | --- | --- | --- | --- | --- |
| 300 | 1 | 2 | 0 | 0 | not resolved |  |  |  |
| 600 | 19 | 7 | 0 | 0 | not resolved |  |  |  |
| 900 | 47 | 17 | 0 | 0 | at most 3.94e-7 ± 7.88e-8 | 8.94e-7, 1.80e-7, 1.08e-7 | 1.42e-2 | 1.09e-1 ± 2.18e-2 |
| 1200 | 115 | 44 | 6 | 0 | 1.94e-6 ± 3.83e-7 | 3.58e-6, 1.34e-6, 9.06e-7 | 5.14e-2 | 1.66e-1 ± 4.89e-2 |
| 1500 | 409 | 65 | 35 | 0 | 6.77e-6 ± 6.98e-7 | 8.93e-6, 7.55e-6, 3.85e-6 | 1.39e-1 | 5.49e-1 ± 1.05e-1 |

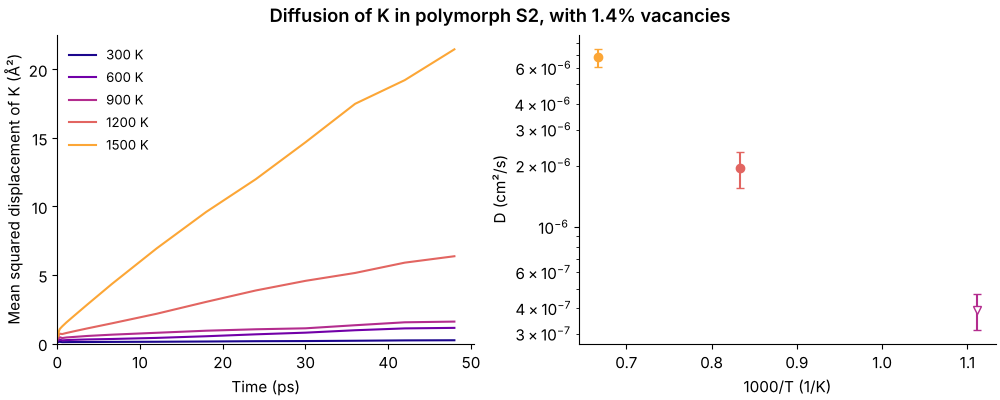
The mean squared displacement of K in polymorph S2 with 1.4% of its sites empty, and its diffusion coefficient against inverse temperature in the runs with a resolved D and an intact framework. Open triangles are upper limits, from runs in which under two ions went 6 Å, and no line is fitted to them.

At 1500 K the slope is 0.4065 Å²/ps, so D = 0.4065/6 Å²/ps = 6.77 × 10⁻⁶ cm²/s. There n = 71/4281 Å³ = 1.66 × 10²² cm⁻³, q = e and kT = 0.1293 eV. So σ = 1.66 × 10²² × 1.602 × 10⁻¹⁹ × 6.77 × 10⁻⁶ / 0.1293 = 1.39 × 10⁻¹ S/cm.

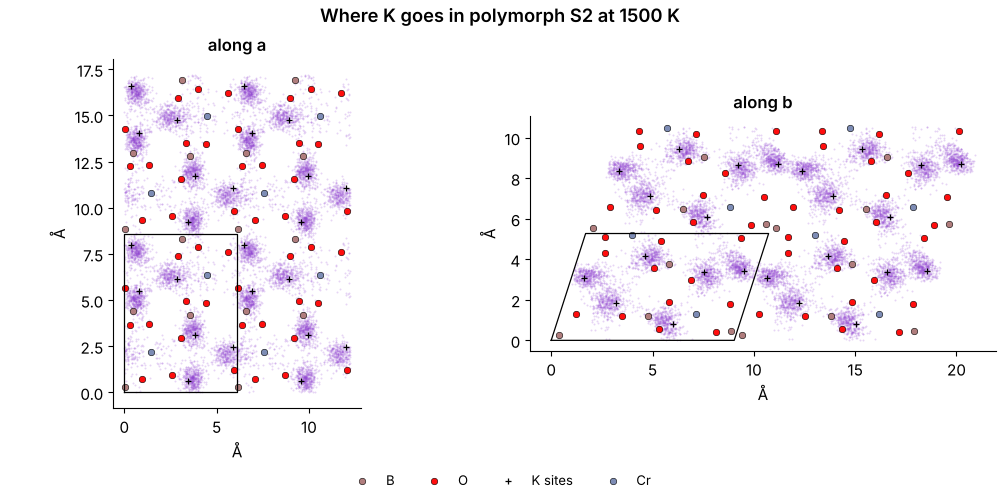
The positions that K took in polymorph S2 at 1500 K (small dots), from 40 frames folded into one cell and repeated. Crosses are its sites at rest, and circles the other atoms.

With 1 vacancy on 72 K sites (1.4%), K has a D of 6.8 × 10⁻⁶ cm²/s at 1500 K, which by Nernst and Einstein is a conductivity of 1.4 × 10⁻¹ S/cm. Under three of the runs that count showed ions travelling beyond 6 Å, which is too few for an activation energy. The number of vacancies was chosen and not calculated. The perfect crystal's D at 1500 K is 7.34 × 10⁻⁶/6.77 × 10⁻⁶ = 108% of that with vacancies at 1500 K. So there much of the motion needs no vacancy put in, and a colder crystal need not follow the same trend.

In the bands of K and O taken together the potential warned, for 2% of the configurations, that its answers are less reliable.

Further known sources of error: forms, sites, paths or phases that the search missed.
